# Raman spectra of a single crystal: SbWS4F, polymorph S2

The nominal charges in SbWS4F are Sb +3, W +6, S -2 and F -1.

The modes are from r²SCAN+rVV10, and the response to a field from r²SCAN, in our DFT code.

A single crystal shows a mode's Raman tensor entry by entry. With the laser polarised along i and the analyser along j, a line's area goes as the square of the entry ij, summed over a degenerate mode's partners, times (ν₀ − ν)⁴ (n + 1)/ν, as in a powder. The tensors are those calculated for the Raman spectrum, in the Cartesian axes of the relaxed cell, and are printed in its log.

The largest area is that of the mode at 231 cm⁻¹ (A) in the geometry xx, where the squared entry is 1247.2227 Å⁴/amu. With that as 100, at 532 nm and 300 K, the areas are:

| cm⁻¹ | Symmetry | xx | yy | zz | yz | xz | xy |
| --- | --- | --- | --- | --- | --- | --- | --- |
| 12.1 | A | 0.0 | 0.0 | 0.1 | 0.0 | 0.0 | 0.0 |
| 17.6 | A | 0.0 | 0.0 | 0.0 | 0.0 | 0.0 | 0.0 |
| 22.4 | A | 0.1 | 0.0 | 0.1 | 0.0 | 0.0 | 0.1 |
| 25.6 | A | 0.9 | 0.2 | 0.0 | 0.0 | 0.0 | 0.0 |
| 34.5 | A | 0.0 | 0.0 | 0.0 | 0.0 | 0.0 | 0.0 |
| 37.7 | A | 0.0 | 0.0 | 0.0 | 0.0 | 0.0 | 0.0 |
| 40.8 | A | 11.9 | 0.0 | 0.1 | 0.2 | 0.1 | 0.2 |
| 43.8 | A | 0.1 | 0.0 | 0.0 | 0.0 | 0.0 | 0.0 |
| 46.9 | A | 5.0 | 0.2 | 0.1 | 0.0 | 0.1 | 0.0 |
| 48.2 | A | 0.0 | 0.0 | 0.0 | 0.0 | 0.0 | 0.0 |
| 49.8 | A | 0.0 | 0.0 | 0.0 | 0.0 | 0.0 | 0.0 |
| 53.4 | A | 0.7 | 0.1 | 0.0 | 0.0 | 0.0 | 0.0 |
| 57.3 | A | 0.0 | 1.4 | 3.4 | 0.2 | 0.1 | 0.0 |
| 61.4 | A | 0.2 | 2.3 | 0.1 | 0.0 | 0.2 | 0.0 |
| 63.1 | A | 0.0 | 0.2 | 0.0 | 0.0 | 0.0 | 0.0 |
| 64.7 | A | 6.4 | 0.3 | 0.4 | 0.1 | 0.4 | 0.0 |
| 67.6 | A | 0.0 | 0.0 | 0.0 | 0.0 | 0.0 | 0.0 |
| 73.2 | A | 0.0 | 0.0 | 0.0 | 0.0 | 0.0 | 0.0 |
| 77.7 | A | 1.0 | 0.6 | 0.0 | 0.1 | 0.0 | 0.0 |
| 81.6 | A | 0.3 | 0.0 | 0.1 | 0.0 | 0.0 | 0.0 |
| 82.1 | A | 2.1 | 0.0 | 0.7 | 0.0 | 0.0 | 0.1 |
| 85.2 | A | 8.5 | 0.0 | 0.6 | 0.0 | 0.1 | 0.0 |
| 89.8 | A | 0.0 | 0.0 | 0.0 | 0.0 | 0.0 | 0.0 |
| 93.7 | A | 1.2 | 0.0 | 0.1 | 0.1 | 0.0 | 0.1 |
| 94.5 | A | 0.0 | 0.0 | 0.0 | 0.0 | 0.0 | 0.0 |
| 96.5 | A | 0.0 | 0.0 | 0.0 | 0.0 | 0.0 | 0.0 |
| 96.7 | A | 0.0 | 0.1 | 0.1 | 0.0 | 0.0 | 0.0 |
| 100.0 | A | 0.3 | 0.0 | 0.0 | 0.0 | 0.0 | 0.0 |
| 102.7 | A | 0.0 | 0.0 | 0.0 | 0.0 | 0.0 | 0.0 |
| 103.9 | A | 5.0 | 0.0 | 0.1 | 0.1 | 0.0 | 0.2 |
| 106.4 | A | 0.0 | 0.0 | 0.0 | 0.0 | 0.0 | 0.0 |
| 119.3 | A | 0.0 | 0.0 | 0.0 | 0.0 | 0.0 | 0.0 |
| 119.6 | A | 0.2 | 0.0 | 0.0 | 0.0 | 0.0 | 0.0 |
| 123.0 | A | 16.6 | 0.0 | 0.5 | 0.1 | 0.2 | 0.1 |
| 125.4 | A | 0.0 | 0.0 | 0.0 | 0.0 | 0.0 | 0.0 |
| 128.4 | A | 0.1 | 0.0 | 0.0 | 0.0 | 0.0 | 0.0 |
| 131.0 | A | 1.1 | 0.6 | 0.8 | 0.2 | 0.0 | 0.2 |
| 132.8 | A | 1.2 | 0.0 | 0.0 | 0.0 | 0.0 | 0.0 |
| 134.3 | A | 1.1 | 0.4 | 0.5 | 0.0 | 0.0 | 0.4 |
| 139.3 | A | 0.0 | 0.0 | 0.0 | 0.0 | 0.0 | 0.0 |
| 141.0 | A | 0.1 | 0.2 | 0.1 | 0.2 | 0.0 | 0.0 |
| 144.3 | A | 0.1 | 0.0 | 0.0 | 0.0 | 0.1 | 0.0 |
| 144.9 | A | 0.0 | 0.0 | 0.0 | 0.0 | 0.0 | 0.0 |
| 146.4 | A | 0.0 | 0.0 | 0.0 | 0.0 | 0.0 | 0.0 |
| 153.7 | A | 0.0 | 0.0 | 0.0 | 0.0 | 0.0 | 0.0 |
| 153.9 | A | 0.0 | 0.0 | 0.0 | 0.0 | 0.0 | 0.0 |
| 154.3 | A | 0.0 | 0.0 | 0.1 | 0.0 | 0.0 | 0.0 |
| 154.7 | A | 0.0 | 0.0 | 0.0 | 0.0 | 0.0 | 0.0 |
| 156.6 | A | 0.0 | 0.0 | 0.0 | 0.0 | 0.0 | 0.0 |
| 158.6 | A | 0.9 | 0.3 | 0.1 | 0.0 | 0.0 | 0.2 |
| 176.2 | A | 0.0 | 0.0 | 0.0 | 0.0 | 0.0 | 0.0 |
| 184.5 | A | 0.0 | 0.0 | 0.0 | 0.0 | 0.0 | 0.0 |
| 187.4 | A | 0.0 | 0.0 | 0.0 | 0.0 | 0.0 | 0.0 |
| 187.6 | A | 0.0 | 0.0 | 0.0 | 0.0 | 0.0 | 0.0 |
| 191.1 | A | 7.3 | 0.5 | 0.0 | 0.0 | 0.2 | 0.1 |
| 195.6 | A | 0.0 | 0.0 | 0.0 | 0.0 | 0.0 | 0.0 |
| 214.3 | A | 17.7 | 0.3 | 0.2 | 0.0 | 0.9 | 0.1 |
| 216.0 | A | 0.0 | 0.0 | 0.0 | 0.0 | 0.0 | 0.0 |
| 221.9 | A | 8.4 | 0.0 | 0.0 | 0.1 | 0.1 | 0.0 |
| 226.9 | A | 0.0 | 0.0 | 0.0 | 0.0 | 0.0 | 0.0 |
| 230.2 | A | 4.7 | 0.1 | 0.0 | 0.0 | 0.0 | 0.0 |
| 230.6 | A | 16.1 | 0.0 | 0.0 | 0.0 | 0.0 | 0.0 |
| 230.8 | A | 100.0 | 0.2 | 0.0 | 0.1 | 0.0 | 0.0 |
| 268.2 | A | 0.0 | 0.0 | 0.0 | 0.0 | 0.0 | 0.0 |
| 272.9 | A | 0.3 | 0.0 | 0.1 | 0.0 | 0.0 | 0.0 |
| 283.1 | A | 0.0 | 0.0 | 0.0 | 0.0 | 0.0 | 0.0 |
| 289.3 | A | 0.7 | 0.1 | 0.5 | 0.0 | 0.0 | 0.0 |
| 295.8 | A | 0.0 | 0.0 | 0.0 | 0.0 | 0.0 | 0.0 |
| 297.7 | A | 0.0 | 0.0 | 0.0 | 0.0 | 0.0 | 0.0 |
| 298.8 | A | 0.0 | 0.0 | 0.0 | 0.0 | 0.0 | 0.0 |
| 299.4 | A | 0.2 | 0.2 | 1.0 | 0.2 | 0.0 | 0.6 |
| 303.1 | A | 0.0 | 0.0 | 0.0 | 0.0 | 0.0 | 0.0 |
| 304.4 | A | 10.9 | 1.5 | 2.4 | 0.2 | 0.0 | 0.1 |
| 310.9 | A | 0.0 | 0.0 | 2.0 | 0.1 | 0.0 | 0.0 |
| 312.2 | A | 0.0 | 0.0 | 0.4 | 0.0 | 0.0 | 0.0 |
| 318.5 | A | 0.0 | 0.0 | 0.0 | 0.0 | 0.0 | 0.0 |
| 318.8 | A | 0.0 | 0.0 | 0.0 | 0.0 | 0.0 | 0.0 |
| 325.5 | A | 0.0 | 0.0 | 0.0 | 0.0 | 0.0 | 0.0 |
| 335.7 | A | 0.0 | 0.0 | 0.0 | 0.0 | 0.0 | 0.0 |
| 337.3 | A | 0.0 | 0.0 | 0.0 | 0.0 | 0.0 | 0.0 |
| 344.8 | A | 0.0 | 0.0 | 0.0 | 0.0 | 0.0 | 0.0 |
| 347.1 | A | 0.0 | 0.0 | 0.0 | 0.0 | 0.0 | 0.0 |
| 349.2 | A | 0.0 | 0.0 | 0.0 | 0.0 | 0.0 | 0.0 |
| 349.6 | A | 0.0 | 0.0 | 0.0 | 0.0 | 0.0 | 0.0 |
| 349.8 | A | 0.0 | 0.0 | 0.0 | 0.0 | 0.0 | 0.0 |
| 351.0 | A | 0.0 | 0.0 | 0.0 | 0.0 | 0.0 | 0.0 |
| 355.3 | A | 2.3 | 1.7 | 0.0 | 0.0 | 0.0 | 0.0 |
| 356.8 | A | 0.2 | 0.2 | 0.0 | 0.0 | 0.0 | 0.0 |
| 357.2 | A | 0.0 | 0.0 | 0.0 | 0.0 | 0.0 | 0.1 |
| 358.3 | A | 0.1 | 0.1 | 0.0 | 0.0 | 0.0 | 1.4 |
| 358.9 | A | 0.0 | 0.0 | 0.1 | 0.0 | 0.0 | 0.0 |
| 359.2 | A | 0.0 | 0.0 | 0.0 | 0.0 | 0.0 | 0.4 |
| 359.4 | A | 0.0 | 0.0 | 0.0 | 0.0 | 0.0 | 0.2 |
| 360.9 | A | 0.0 | 0.0 | 0.0 | 0.0 | 0.0 | 0.0 |
| 361.5 | A | 0.6 | 0.1 | 1.1 | 0.1 | 0.0 | 0.0 |
| 361.7 | A | 0.0 | 0.0 | 0.0 | 0.0 | 0.0 | 0.0 |
| 364.5 | A | 0.0 | 0.0 | 0.0 | 0.0 | 0.0 | 0.0 |
| 365.6 | A | 0.0 | 0.0 | 0.0 | 0.0 | 0.0 | 0.0 |
| 367.3 | A | 0.0 | 0.0 | 0.0 | 0.0 | 0.0 | 0.0 |
| 368.2 | A | 0.0 | 0.0 | 0.0 | 0.0 | 0.0 | 0.0 |
| 374.7 | A | 0.0 | 0.0 | 0.0 | 0.0 | 0.0 | 0.0 |
| 375.6 | A | 0.0 | 0.0 | 0.0 | 0.0 | 0.0 | 0.0 |
| 386.3 | A | 0.0 | 0.0 | 0.0 | 0.0 | 0.0 | 0.0 |
| 387.0 | A | 0.0 | 0.0 | 0.0 | 0.0 | 0.0 | 0.0 |
| 394.6 | A | 0.0 | 0.0 | 0.0 | 0.0 | 0.0 | 0.0 |
| 397.1 | A | 0.0 | 0.0 | 0.0 | 0.0 | 0.0 | 0.0 |
| 406.2 | A | 1.0 | 0.0 | 0.0 | 0.0 | 0.0 | 0.0 |
| 408.0 | A | 0.8 | 0.0 | 0.0 | 0.0 | 0.0 | 0.0 |
| 409.6 | A | 0.0 | 0.0 | 0.0 | 0.0 | 0.0 | 0.0 |
| 412.0 | A | 0.1 | 0.0 | 0.0 | 0.0 | 0.0 | 0.0 |
| 414.5 | A | 0.0 | 0.0 | 0.0 | 0.0 | 0.0 | 0.0 |
| 423.4 | A | 0.7 | 0.5 | 2.9 | 0.0 | 0.0 | 0.0 |
| 440.9 | A | 0.0 | 0.0 | 0.0 | 0.0 | 0.0 | 0.0 |
| 469.0 | A | 0.0 | 0.0 | 0.0 | 0.0 | 0.0 | 0.0 |
| 477.1 | A | 0.1 | 0.2 | 0.1 | 0.0 | 0.0 | 0.0 |
| 479.0 | A | 0.1 | 0.2 | 0.0 | 0.0 | 0.0 | 0.1 |
| 486.2 | A | 0.0 | 0.0 | 0.0 | 0.0 | 0.3 | 0.0 |
| 491.9 | A | 0.0 | 0.0 | 0.0 | 0.0 | 0.0 | 0.0 |
| 493.2 | A | 0.0 | 0.0 | 0.0 | 0.0 | 0.0 | 0.0 |
| 516.3 | A | 0.4 | 0.1 | 0.5 | 0.0 | 0.0 | 0.0 |
| 518.1 | A | 0.0 | 0.0 | 0.0 | 0.0 | 0.0 | 0.0 |
| 553.4 | A | 0.1 | 0.2 | 0.2 | 0.0 | 0.0 | 0.0 |
| 577.4 | A | 0.0 | 0.0 | 0.0 | 0.0 | 0.0 | 0.0 |

The polar modes' values are for transverse waves, and a geometry that makes a longitudinal or an oblique wave would shift them.

The Raman tensors are static ones, which hold for a laser well below the crystal's electronic transitions. On its k-mesh, r²SCAN+rVV10 gives a gap of 1.79 eV and a smallest direct gap of 1.85 eV. The r²SCAN run for the field gives a gap of 1.79 eV on its own mesh. The laser's 2.33 eV is above every gap calculated here, so the crystal is likely to absorb the light and scatter it resonantly.

These gaps are only a guide to where absorption starts, since semilocal functionals tend to make gaps too small, a k-mesh can miss the band edges, and excitons are left out. The modes' frequencies and symmetries don't depend on the laser, but the strengths are those of scattering far from resonance, and a spectrum measured with this laser may have different ones.

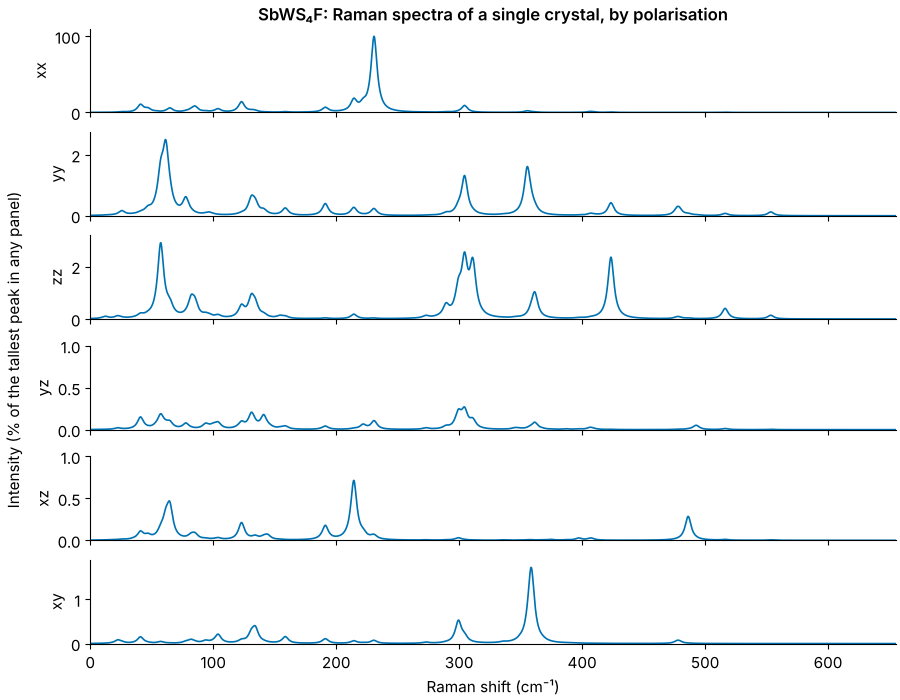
The Raman spectra of a single crystal of polymorph S2 of SbWS4F at 532 nm and 300 K, with resonance left out. Each panel's two letters are the Cartesian axes along which the incoming and the scattered light are polarised, and each has its own scale. Lines are drawn 6 cm⁻¹ wide.
